# Infrared spectrum and reflectivity: Al2ZnW3O13, polymorph F2

The nominal charges in Al2ZnW3O13 are Al +3, Zn +2, W +6 and O -2.

The state of this polymorph that was run is F2-1.

## The lines

A vibration absorbs infrared light if it moves charge. Its dipole p is the sum over the atoms of the Born charge times the mass-weighted eigenvector over the root of the mass. The modes are from r²SCAN+rVV10 and the Born charges from r²SCAN, both in our DFT code. A line's strength, averaged over directions, is 974.88 |p|² in km/mol of cells, with p in e/√amu. For the strongest, at 620 cm⁻¹ (A), that is 974.88 × 2.94361 = 2869.7 km/mol, or 1434.8 for each of the cell's 2 formula units.

| cm⁻¹ | µm | Symmetry | Strength (km/mol per formula unit) | Share of all (%) | Share along x, y, z (%) | Kinetic energy and motion |
| --- | --- | --- | --- | --- | --- | --- |
| 64.2 | 155.8 | A | 18.8 | 0.1 | 95 0 4 | Zn 84% |
| 72.7 | 137.5 | A | 2.59 | 0.0 | 60 21 19 | W 67%, O 19% |
| 88.4 | 113.2 | A | 19.7 | 0.1 | 33 54 13 | W 68%, O 19% |
| 99.5 | 100.5 | A | 23.5 | 0.1 | 12 78 10 | W 66%, Zn 19% |
| 106.2 | 94.2 | A | 34.8 | 0.2 | 49 42 9 | W 76% |
| 111.9 | 89.4 | A | 3.82 | 0.0 | 8 91 2 | W 80% |
| 115.2 | 86.8 | A | 2.54 | 0.0 | 81 8 11 | W 71% |
| 125.1 | 80.0 | A | 9.69 | 0.0 | 11 45 44 | W 57%, O 19%, Zn 19% |
| 127.3 | 78.5 | A | 7.66 | 0.0 | 0 40 60 | W 73%, O 16% |
| 131.1 | 76.3 | A | 2.34 | 0.0 | 8 40 52 | W 75%, O 18% |
| 141.0 | 70.9 | A | 27.7 | 0.1 | 21 1 77 | W 55%, Zn 33% |
| 144.7 | 69.1 | A | 22.7 | 0.1 | 16 65 19 | W 53%, Zn 30% |
| 159.2 | 62.8 | A | 16.1 | 0.1 | 11 88 0 | W 55%, O 22%, Zn 20% |
| 167.2 | 59.8 | A | 22.2 | 0.1 | 52 0 48 | W 51%, O 25%, Zn 22% |
| 176.6 | 56.6 | A | 18.0 | 0.1 | 2 80 18 | W 52%, Zn 23%, O 22% |
| 177.2 | 56.4 | A | 2.69 | 0.0 | 83 2 16 | W 49%, O 25%, Zn 23% |
| 179.9 | 55.6 | A | 57.5 | 0.3 | 95 0 5 | W 40%, O 31%, Zn 23% |
| 193.6 | 51.6 | A | 53.9 | 0.3 | 38 44 18 | O 65%, W 25% |
| 195.0 | 51.3 | A | 8.43 | 0.0 | 9 31 60 | O 50%, W 44% |
| 195.6 | 51.1 | A | 57.9 | 0.3 | 2 44 55 | O 57%, W 26% |
| 209.2 | 47.8 | A | 25.5 | 0.1 | 59 3 38 | O 70%, W 19% |
| 210.9 | 47.4 | A | 310 | 1.6 | 33 51 15 | O 51%, W 34% |
| 221.9 | 45.1 | A | 152 | 0.8 | 46 32 23 | O 61%, Al 20% |
| 223.3 | 44.8 | A | 393 | 2.0 | 44 28 27 | O 50%, Zn 25%, W 20% |
| 227.3 | 44.0 | A | 28.9 | 0.1 | 44 4 52 | O 61%, W 18%, Al 17% |
| 231.2 | 43.3 | A | 10.5 | 0.1 | 96 1 3 | O 59%, W 24% |
| 238.1 | 42.0 | A | 137 | 0.7 | 3 42 55 | O 74%, Zn 15% |
| 245.4 | 40.7 | A | 150 | 0.8 | 80 20 0 | O 39%, Zn 26%, W 23% |
| 248.8 | 40.2 | A | 102 | 0.5 | 71 27 2 | O 75% |
| 252.5 | 39.6 | A | 94.5 | 0.5 | 0 88 12 | O 75%, W 18% |
| 261.4 | 38.3 | A | 54.9 | 0.3 | 12 35 53 | O 74% |
| 263.0 | 38.0 | A | 327 | 1.7 | 87 10 4 | O 62%, Al 20% |
| 267.1 | 37.4 | A | 68.3 | 0.3 | 68 31 1 | O 74% |
| 269.6 | 37.1 | A | 9.02 | 0.0 | 34 2 64 | O 81% |
| 275.7 | 36.3 | A | 162 | 0.8 | 94 2 5 | O 78% |
| 283.5 | 35.3 | A | 125 | 0.6 | 56 22 22 | O 86% |
| 285.1 | 35.1 | A | 151 | 0.8 | 10 19 71 | O 80% |
| 290.0 | 34.5 | A | 62.6 | 0.3 | 42 46 12 | O 85% |
| 298.3 | 33.5 | A | 7.89 | 0.0 | 9 0 91 | O 66% |
| 303.8 | 32.9 | A | 24.2 | 0.1 | 9 70 21 | O 77%, Al 18% |
| 306.6 | 32.6 | A | 162 | 0.8 | 68 11 21 | O 85% |
| 308.5 | 32.4 | A | 170 | 0.9 | 15 64 21 | O 66%, Al 26% |
| 320.1 | 31.2 | A | 214 | 1.1 | 4 30 66 | O 71%, Al 23% |
| 327.0 | 30.6 | A | 159 | 0.8 | 81 19 0 | O 85% |
| 330.9 | 30.2 | A | 105 | 0.5 | 7 76 17 | O 75%, Al 19% |
| 338.1 | 29.6 | A | 72.3 | 0.4 | 43 10 47 | O 81% |
| 343.2 | 29.1 | A | 103 | 0.5 | 5 77 18 | O 73%, Al 21% |
| 345.6 | 28.9 | A | 19.0 | 0.1 | 6 92 2 | O 68%, Al 25% |
| 350.4 | 28.5 | A | 462 | 2.3 | 49 21 30 | O 80% |
| 357.2 | 28.0 | A | 60.7 | 0.3 | 19 33 48 | O 92% |
| 367.0 | 27.3 | A | 81.8 | 0.4 | 15 6 79 | O 79%, Al 16% |
| 374.3 | 26.7 | A | 582 | 3.0 | 21 13 66 | O 72%, Al 22% |
| 378.8 | 26.4 | A | 201 | 1.0 | 3 30 67 | O 74%, Al 20% |
| 383.3 | 26.1 | A | 79.3 | 0.4 | 98 1 1 | O 65%, Al 30% |
| 386.1 | 25.9 | A | 63.7 | 0.3 | 41 38 21 | O 68%, Al 26% |
| 390.2 | 25.6 | A | 406 | 2.1 | 1 55 44 | O 81%, Al 15% |
| 396.6 | 25.2 | A | 133 | 0.7 | 0 33 67 | O 80%, Al 18% |
| 398.7 | 25.1 | A | 251 | 1.3 | 8 80 12 | O 74%, Al 23% |
| 401.9 | 24.9 | A | 112 | 0.6 | 34 64 2 | O 64%, Al 29% |
| 414.7 | 24.1 | A | 575 | 2.9 | 89 2 9 | O 76%, Al 20% |
| 418.7 | 23.9 | A | 426 | 2.2 | 28 72 0 | O 78%, Al 17% |
| 428.9 | 23.3 | A | 589 | 3.0 | 51 19 29 | O 64%, Al 34% |
| 434.4 | 23.0 | A | 97.1 | 0.5 | 78 14 9 | O 73%, Al 21% |
| 439.8 | 22.7 | A | 109 | 0.6 | 45 14 41 | O 75%, Al 21% |
| 445.9 | 22.4 | A | 498 | 2.5 | 64 10 26 | O 64%, Al 33%; stretches Al–O |
| 450.1 | 22.2 | A | 84.5 | 0.4 | 66 8 26 | O 75%, Al 20% |
| 451.5 | 22.2 | A | 179 | 0.9 | 16 45 39 | O 85% |
| 459.5 | 21.8 | A | 113 | 0.6 | 18 0 82 | O 79%, Al 19% |
| 467.8 | 21.4 | A | 28.5 | 0.1 | 68 1 30 | O 87% |
| 476.7 | 21.0 | A | 87.9 | 0.4 | 8 43 48 | O 89% |
| 481.4 | 20.8 | A | 71.2 | 0.4 | 61 38 1 | O 83%, Al 15% |
| 492.3 | 20.3 | A | 325 | 1.6 | 55 16 28 | O 82% |
| 495.4 | 20.2 | A | 66.7 | 0.3 | 24 33 43 | O 92% |
| 501.8 | 19.9 | A | 289 | 1.5 | 56 41 4 | O 77%, Al 19% |
| 503.2 | 19.9 | A | 384 | 1.9 | 0 96 3 | O 85% |
| 515.1 | 19.4 | A | 122 | 0.6 | 30 51 19 | O 72%, Al 25%; stretches Al–O |
| 521.3 | 19.2 | A | 191 | 1.0 | 55 9 37 | O 59%, Al 38%; stretches Al–O |
| 528.2 | 18.9 | A | 149 | 0.8 | 47 31 23 | O 83% |
| 532.5 | 18.8 | A | 75.4 | 0.4 | 67 2 32 | O 75%, Al 22% |
| 534.4 | 18.7 | A | 13.0 | 0.1 | 27 68 5 | O 88% |
| 537.9 | 18.6 | A | 72.1 | 0.4 | 1 69 30 | O 88% |
| 547.6 | 18.3 | A | 252 | 1.3 | 91 6 3 | O 71%, Al 26%; stretches Al–O and W–O |
| 561.6 | 17.8 | A | 223 | 1.1 | 8 34 58 | O 63%, Al 34%; stretches Al–O |
| 570.4 | 17.5 | A | 286 | 1.4 | 36 64 0 | O 74%, Al 24%; stretches Al–O |
| 579.7 | 17.3 | A | 119 | 0.6 | 47 47 6 | O 82%, Al 16%; stretches W–O and Al–O |
| 589.1 | 17.0 | A | 292 | 1.5 | 54 41 4 | O 87%; stretches W–O |
| 607.2 | 16.5 | A | 449 | 2.3 | 34 11 55 | O 95%; stretches W–O |
| 619.5 | 16.1 | A | 1435 | 7.3 | 15 17 69 | O 91%; stretches W–O |
| 636.1 | 15.7 | A | 1072 | 5.4 | 39 24 37 | O 93%; stretches W–O |
| 653.5 | 15.3 | A | 48.4 | 0.2 | 4 0 95 | O 91%; stretches W–O |
| 677.8 | 14.8 | A | 199 | 1.0 | 10 86 4 | O 93%; stretches W–O |
| 696.8 | 14.4 | A | 165 | 0.8 | 34 65 1 | O 94%; stretches W–O |
| 702.2 | 14.2 | A | 2.30 | 0.0 | 26 41 33 | O 96%; stretches W–O |
| 713.2 | 14.0 | A | 64.0 | 0.3 | 45 8 47 | O 93%; stretches W–O |
| 725.9 | 13.8 | A | 20.6 | 0.1 | 70 28 2 | O 94%; stretches W–O |
| 738.9 | 13.5 | A | 153 | 0.8 | 33 25 42 | O 91%; stretches W–O |
| 750.2 | 13.3 | A | 31.9 | 0.2 | 10 73 17 | O 93%; stretches W–O |
| 757.1 | 13.2 | A | 124 | 0.6 | 44 25 31 | O 95%; stretches W–O |
| 793.8 | 12.6 | A | 711 | 3.6 | 5 61 34 | O 95%; stretches W–O |
| 804.2 | 12.4 | A | 297 | 1.5 | 15 82 3 | O 96%; stretches W–O |
| 834.9 | 12.0 | A | 315 | 1.6 | 25 8 68 | O 96%; stretches W–O |
| 846.0 | 11.8 | A | 232 | 1.2 | 45 9 46 | O 94%; stretches W–O |
| 873.9 | 11.4 | A | 1142 | 5.8 | 0 28 72 | O 94%; stretches W–O |
| 893.7 | 11.2 | A | 148 | 0.8 | 29 0 71 | O 93%; stretches W–O |
| 919.5 | 10.9 | A | 32.0 | 0.2 | 17 48 35 | O 96%; stretches W–O |
| 931.0 | 10.7 | A | 230 | 1.2 | 1 55 44 | O 97%; stretches W–O |
| 947.8 | 10.6 | A | 201 | 1.0 | 49 50 1 | O 95%; stretches W–O |
| 955.7 | 10.5 | A | 33.6 | 0.2 | 1 73 26 | O 95%; stretches W–O |
| 968.0 | 10.3 | A | 259 | 1.3 | 35 55 10 | O 95%; stretches W–O and Al–O |
| 974.3 | 10.3 | A | 398 | 2.0 | 80 0 20 | O 95%; stretches W–O |
| 981.8 | 10.2 | A | 2.69 | 0.0 | 16 18 66 | O 95%; stretches W–O |

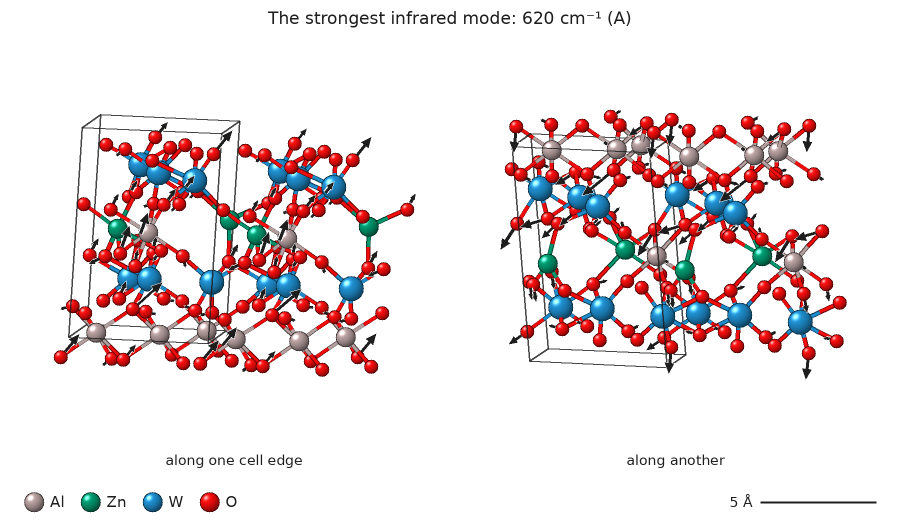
The strongest infrared mode of polymorph F2 of Al2ZnW3O13, at 620 cm⁻¹ (A). Its kinetic energy and motion: O 91%; stretches W–O. The arrows give the atoms' displacements, much enlarged and seen along two edges of the cell. Those under 15% of the largest are left out.

## The spectrum

A line's oscillator tensor is S(αβ) = 4π(e²/4πε₀) p(α) p(β)/V, with e²/4πε₀ = 14.400 eV Å and V = 432.97 Å³, times 521.47² to put it in cm⁻². With ε∞, from the permittivity's run, in the last row:

| cm⁻¹ | S xx | yy | zz | yz | xz | xy |
| --- | --- | --- | --- | --- | --- | --- |
| 64.2 | 4185 | 17 | 188 | -56 | -888 | 265 |
| 72.7 | 362 | 125 | 118 | -121 | 206 | -213 |
| 88.4 | 1529 | 2473 | 585 | -1202 | -945 | 1945 |
| 99.5 | 647 | 4293 | 546 | 1531 | 594 | 1667 |
| 106.2 | 3965 | 3443 | 696 | 1548 | 1661 | 3695 |
| 111.9 | 67 | 807 | 17 | 116 | -33 | -232 |
| 115.2 | 480 | 45 | 68 | -55 | 180 | -147 |
| 125.1 | 252 | 1013 | 994 | 1004 | -501 | -505 |
| 127.3 | 8 | 714 | 1064 | 872 | -91 | -74 |
| 131.1 | 46 | 216 | 284 | 248 | 114 | 100 |
| 141.0 | 1385 | 90 | 4985 | 669 | -2627 | -353 |
| 144.7 | 833 | 3451 | 1010 | 1867 | -917 | -1695 |
| 159.2 | 429 | 3323 | 6 | 143 | -51 | -1194 |
| 167.2 | 2701 | 1 | 2478 | 55 | -2587 | -58 |
| 176.6 | 90 | 3354 | 755 | 1591 | -261 | -550 |
| 177.2 | 517 | 9 | 100 | 31 | -227 | -70 |
| 179.9 | 12760 | 1 | 644 | -31 | -2866 | 138 |
| 193.6 | 4790 | 5504 | 2271 | -3536 | -3299 | 5135 |
| 195.0 | 169 | 610 | 1187 | -851 | 448 | -322 |
| 195.6 | 220 | 5879 | 7395 | 6593 | 1276 | 1138 |
| 209.2 | 3479 | 187 | 2272 | -652 | -2811 | 807 |
| 210.9 | 24084 | 37069 | 11020 | 20212 | 16291 | 29879 |
| 221.9 | 16155 | 11165 | 8037 | 9473 | -11395 | -13430 |
| 223.3 | 40695 | 26046 | 24894 | -25464 | -31829 | 32557 |
| 227.3 | 2950 | 281 | 3514 | 994 | -3219 | -911 |
| 231.2 | 2352 | 24 | 76 | -43 | -422 | 239 |
| 238.1 | 886 | 13338 | 17650 | 15343 | 3953 | 3437 |
| 245.4 | 27817 | 7023 | 35 | 496 | 987 | 13977 |
| 248.8 | 16793 | 6378 | 536 | -1849 | -3000 | 10349 |
| 252.5 | 104 | 19357 | 2568 | 7051 | -518 | -1422 |
| 261.4 | 1474 | 4510 | 6827 | 5549 | 3172 | 2579 |
| 263.0 | 66094 | 7426 | 2721 | 4495 | 13410 | 22155 |
| 267.1 | 10856 | 4980 | 91 | 673 | -994 | -7353 |
| 269.6 | 718 | 41 | 1343 | 235 | 982 | 172 |
| 275.7 | 35298 | 580 | 1858 | 1038 | -8097 | -4526 |
| 283.5 | 16270 | 6479 | 6385 | 6432 | -10192 | -10267 |
| 285.1 | 3466 | 6774 | 24891 | 12985 | -9288 | -4845 |
| 290.0 | 6185 | 6696 | 1710 | 3384 | 3252 | 6435 |
| 298.3 | 162 | 0 | 1677 | 22 | 522 | 7 |
| 303.8 | 530 | 3937 | 1167 | 2144 | 786 | 1444 |
| 306.6 | 25707 | 4134 | 8012 | -5755 | -14352 | 10309 |
| 308.5 | 6037 | 25419 | 8253 | 14484 | -7059 | -12388 |
| 320.1 | 2138 | 14739 | 32929 | 22030 | -8390 | -5613 |
| 327.0 | 30095 | 6901 | 176 | -1102 | -2301 | 14411 |
| 330.9 | 1723 | 18633 | 4125 | -8767 | 2666 | -5666 |
| 338.1 | 7232 | 1645 | 7970 | -3621 | 7592 | -3449 |
| 343.2 | 1162 | 18539 | 4228 | -8853 | -2217 | 4642 |
| 345.6 | 268 | 4096 | 67 | -525 | 134 | -1047 |
| 350.4 | 52513 | 22588 | 32524 | -27104 | 41327 | -34440 |
| 357.2 | 2741 | 4637 | 6774 | -5605 | -4309 | 3565 |
| 367.0 | 2809 | 1186 | 15072 | 4228 | -6507 | -1825 |
| 374.3 | 27872 | 18185 | 89657 | -40379 | 49989 | -22513 |
| 378.8 | 1285 | 13959 | 31590 | 21000 | -6372 | -4235 |
| 383.3 | 18175 | 97 | 214 | -144 | -1973 | 1329 |
| 386.1 | 6155 | 5590 | 3102 | 4164 | -4370 | -5866 |
| 390.2 | 543 | 52168 | 42031 | -46826 | -4776 | 5321 |
| 396.6 | 5 | 10123 | 20986 | 14575 | 334 | 232 |
| 398.7 | 4613 | 46980 | 6932 | -18046 | -5654 | 14721 |
| 401.9 | 8736 | 16756 | 525 | -2966 | 2142 | -12099 |
| 414.7 | 119645 | 2613 | 11746 | 5541 | 37488 | 17683 |
| 418.7 | 27962 | 71462 | 6 | -656 | 410 | -44701 |
| 428.9 | 70667 | 26583 | 40179 | 32682 | 53285 | 43342 |
| 434.4 | 17583 | 3096 | 1970 | 2469 | -5885 | -7378 |
| 439.8 | 11537 | 3489 | 10430 | 6033 | -10969 | -6345 |
| 445.9 | 74115 | 11714 | 30373 | -18862 | -47445 | 29465 |
| 450.1 | 13038 | 1583 | 5072 | 2833 | 8132 | 4543 |
| 451.5 | 6773 | 18664 | 16296 | -17440 | -10506 | 11243 |
| 459.5 | 4837 | 0 | 21597 | 38 | 10221 | 18 |
| 467.8 | 4528 | 97 | 2016 | -443 | 3021 | -663 |
| 476.7 | 1739 | 8882 | 9879 | 9367 | -4145 | -3930 |
| 481.4 | 10204 | 6231 | 167 | -1021 | 1306 | -7974 |
| 492.3 | 41767 | 12490 | 21490 | 16383 | 29960 | 22841 |
| 495.4 | 3685 | 5155 | 6705 | -5879 | -4971 | 4358 |
| 501.8 | 37427 | 27309 | 2680 | 8555 | 10015 | 31970 |
| 503.2 | 145 | 86219 | 3095 | 16337 | -669 | -3530 |
| 515.1 | 8627 | 14558 | 5374 | -8845 | -6809 | 11206 |
| 521.3 | 24277 | 3870 | 16350 | 7954 | -19923 | -9693 |
| 528.2 | 16143 | 10622 | 7914 | 9168 | -11303 | -13095 |
| 532.5 | 11714 | 302 | 5570 | 1297 | -8078 | -1880 |
| 534.4 | 820 | 2049 | 152 | -558 | 353 | -1296 |
| 537.9 | 239 | 11590 | 4987 | 7603 | -1093 | -1666 |
| 547.6 | 53193 | 3679 | 1887 | -2635 | 10018 | -13990 |
| 561.6 | 4040 | 17675 | 30363 | -23166 | 11075 | -8450 |
| 570.4 | 23743 | 42911 | 10 | 666 | -495 | -31919 |
| 579.7 | 13132 | 13130 | 1534 | 4487 | 4488 | 13131 |
| 589.1 | 36847 | 28142 | 3009 | 9202 | 10530 | 32202 |
| 607.2 | 35170 | 11854 | 57694 | 26152 | -45045 | -20418 |
| 619.5 | 48699 | 56677 | 229157 | 113965 | -105640 | -52537 |
| 636.1 | 97632 | 60935 | 91418 | 74636 | 94474 | 77131 |
| 653.5 | 497 | 34 | 10761 | 606 | -2312 | -130 |
| 677.8 | 4644 | 40098 | 1705 | -8269 | -2814 | 13646 |
| 696.8 | 12967 | 25060 | 508 | 3569 | -2567 | -18026 |
| 702.2 | 140 | 220 | 176 | 197 | -157 | -176 |
| 713.2 | 6653 | 1216 | 7058 | -2930 | 6853 | -2844 |
| 725.9 | 3344 | 1361 | 96 | -362 | -567 | 2133 |
| 738.9 | 11880 | 8778 | 15126 | -11523 | -13405 | 10212 |
| 750.2 | 758 | 5427 | 1259 | -2614 | 977 | -2028 |
| 757.1 | 12768 | 7227 | 8845 | 7995 | 10627 | 9606 |
| 793.8 | 9035 | 100697 | 56087 | -75152 | -22511 | 30163 |
| 804.2 | 10453 | 56953 | 1845 | 10251 | -4392 | -24400 |
| 834.9 | 18006 | 5856 | 49567 | -17037 | 29875 | -10268 |
| 846.0 | 24241 | 5063 | 24688 | -11180 | -24463 | 11078 |
| 873.9 | 1148 | 73302 | 191912 | -118607 | 14841 | -9172 |
| 893.7 | 10022 | 84 | 24399 | 1429 | 15638 | 916 |
| 919.5 | 1269 | 3573 | 2624 | 3062 | 1825 | 2130 |
| 931.0 | 437 | 29589 | 23552 | -26398 | -3206 | 3594 |
| 947.8 | 22940 | 23516 | 365 | -2930 | 2893 | -23226 |
| 955.7 | 83 | 5755 | 2000 | 3393 | 407 | 691 |
| 968.0 | 20899 | 33322 | 6246 | -14427 | 11426 | -26389 |
| 974.3 | 74104 | 21 | 18666 | -624 | -37192 | 1244 |
| 981.8 | 100 | 111 | 417 | -215 | -204 | 105 |
| ε∞ | 4.220 | 4.109 | 4.122 | -0.042 | -0.037 | 0.071 |

Each line is a damped oscillator, which adds S/(ω₀² − ω² − iγω) to ε∞. A harmonic calculation gives no γ, so for drawing and tabulating the curves it is set to 3 cm⁻¹ plus 2% of ω₀, which is a setting and not a result. The peaks' heights rest on that, and their areas don't. With the complex index N = √ε, the reflectivity at normal incidence is |(N − 1)/(N + 1)|² and the absorption coefficient is 4πω Im N, with ω in cm⁻¹. Where a line is strong enough for its longitudinal frequency to lie well above it compared with the damping, the real part of the permittivity along its polarisation is negative over much of the range between the two, so light of that polarisation is strongly reflected there (a reststrahlen band), with a peak reflectivity that depends on the assumed damping. The permittivity has off-diagonal entries, which mix the polarisations, so these curves from its diagonal are approximate.

| cm⁻¹ | ε xx (real, imaginary) | ε yy (real, imaginary) | ε zz (real, imaginary) | Reflectivity along x, y, z (%) | Mean absorption (cm⁻¹) |
| --- | --- | --- | --- | --- | --- |
| 15 | 16.79, 0.04 | 14.05, 0.02 | 12.48, 0.01 | 36.9 33.5 31.2 | 0.642 |
| 30 | 17.17, 0.10 | 14.22, 0.05 | 12.58, 0.03 | 37.4 33.7 31.4 | 2.95 |
| 45 | 18.14, 0.27 | 14.56, 0.09 | 12.77, 0.06 | 38.4 34.2 31.7 | 9.67 |
| 60 | 23.17, 3.34 | 15.20, 0.18 | 13.26, 0.23 | 43.3 35.0 32.4 | 101 |
| 75 | 14.20, 1.39 | 16.22, 0.60 | 13.07, 0.35 | 33.9 36.3 32.1 | 96.2 |
| 90 | 15.10, 2.97 | 14.78, 4.81 | 13.03, 1.17 | 35.5 36.0 32.2 | 437 |
| 105 | 18.32, 6.69 | 13.67, 7.26 | 13.79, 1.50 | 40.4 36.7 33.3 | 845 |
| 120 | 15.50, 0.87 | 13.31, 1.24 | 14.97, 0.91 | 35.4 32.6 34.8 | 200 |
| 135 | 18.06, 0.90 | 14.41, 1.09 | 15.34, 1.90 | 38.4 34.1 35.4 | 278 |
| 150 | 18.47, 1.06 | 14.17, 1.76 | 12.01, 1.23 | 38.8 33.9 30.6 | 336 |
| 165 | 22.49, 2.97 | 15.22, 1.60 | 15.52, 2.17 | 42.7 35.2 35.7 | 547 |
| 180 | 20.73, 12.27 | 17.30, 2.70 | 15.72, 1.95 | 45.2 37.9 35.9 | 1406 |
| 195 | 22.25, 5.93 | 20.27, 10.26 | 17.46, 8.82 | 43.3 43.8 41.0 | 2250 |
| 210 | 30.07, 20.93 | 24.25, 25.82 | 19.01, 10.74 | 53.0 53.9 43.3 | 4718 |
| 225 | 4.48, 30.16 | 1.25, 19.87 | 5.85, 18.40 | 58.0 52.5 48.2 | 8722 |
| 240 | 21.08, 10.69 | 8.67, 10.46 | 4.78, 9.56 | 44.5 37.2 35.5 | 4439 |
| 255 | 17.50, 13.67 | 3.46, 11.17 | 10.74, 3.72 | 44.5 39.5 30.1 | 4404 |
| 270 | 1.04, 19.11 | 5.18, 4.94 | 12.16, 3.71 | 52.0 24.3 32.1 | 5122 |
| 285 | -2.02, 13.66 | 9.70, 7.93 | 11.28, 14.01 | 50.6 34.0 42.6 | 6964 |
| 300 | 7.77, 6.53 | 13.38, 5.40 | 12.60, 4.74 | 30.1 34.8 33.4 | 3106 |
| 315 | 5.40, 6.07 | 8.98, 7.66 | 14.37, 8.15 | 27.4 33.0 38.1 | 4475 |
| 330 | 5.03, 10.45 | 9.25, 10.66 | 10.44, 5.89 | 37.2 37.7 32.0 | 5875 |
| 345 | 12.59, 10.20 | 8.75, 11.40 | 15.71, 8.75 | 38.8 38.7 39.6 | 5903 |
| 360 | 4.56, 6.51 | 7.37, 5.38 | 14.69, 9.35 | 28.3 27.6 39.4 | 5135 |
| 375 | 9.20, 11.20 | 13.58, 10.69 | 8.46, 31.52 | 38.5 39.9 57.5 | 10155 |
| 390 | 8.88, 6.96 | 12.28, 20.35 | -0.44, 17.74 | 31.8 48.9 52.2 | 10631 |
| 405 | 19.01, 11.70 | -1.40, 13.22 | -2.26, 6.20 | 43.9 49.1 44.1 | 10352 |
| 420 | -0.04, 25.85 | -1.41, 18.57 | 4.20, 5.96 | 57.8 54.0 26.7 | 14084 |
| 435 | -3.65, 18.42 | -3.14, 7.28 | 2.31, 8.52 | 56.5 48.5 35.1 | 13677 |
| 450 | -10.90, 16.88 | -0.31, 7.16 | -0.16, 10.73 | 66.2 37.6 43.7 | 15463 |
| 465 | -4.65, 5.15 | 2.34, 2.82 | -1.46, 5.00 | 57.5 14.7 38.8 | 9829 |
| 480 | 1.51, 5.64 | 5.96, 4.93 | 1.74, 3.66 | 28.2 25.1 19.5 | 7013 |
| 495 | 0.30, 10.77 | 9.78, 10.88 | 1.83, 5.55 | 42.9 38.2 27.2 | 10911 |
| 510 | -1.36, 6.22 | -5.01, 10.65 | 3.35, 2.99 | 39.9 55.3 16.2 | 12001 |
| 525 | -0.33, 7.66 | -1.29, 4.94 | 3.34, 4.41 | 38.7 37.7 21.6 | 10634 |
| 540 | 0.85, 6.20 | 0.22, 3.94 | 3.68, 2.77 | 31.6 26.3 15.9 | 8340 |
| 555 | -2.20, 5.45 | 3.58, 3.71 | 6.52, 3.34 | 43.4 19.1 22.5 | 8212 |
| 570 | 0.75, 5.74 | 2.32, 7.96 | 5.22, 3.00 | 30.5 33.7 19.4 | 9424 |
| 585 | 1.23, 6.34 | 1.04, 5.66 | 9.06, 2.98 | 31.1 29.4 26.7 | 8919 |
| 600 | 1.34, 5.22 | 1.70, 3.63 | 14.56, 7.45 | 27.1 19.5 37.6 | 8662 |
| 615 | 1.24, 7.64 | 3.69, 6.60 | 12.38, 22.44 | 34.7 28.7 50.7 | 14858 |
| 630 | 0.12, 8.79 | 0.78, 6.60 | -6.20, 15.08 | 39.7 33.0 58.8 | 18865 |
| 645 | -7.09, 5.22 | -2.75, 3.79 | -9.02, 6.91 | 68.2 48.6 70.2 | 21449 |
| 660 | -3.73, 1.64 | 0.36, 1.85 | -5.22, 2.69 | 71.9 15.3 71.5 | 14385 |
| 675 | -1.70, 1.31 | 1.80, 4.13 | -2.40, 1.37 | 53.7 21.6 63.0 | 11746 |
| 690 | -0.57, 1.40 | 0.44, 2.91 | -0.67, 0.93 | 29.3 20.5 37.6 | 8942 |
| 705 | -0.55, 1.37 | -0.14, 1.93 | 0.69, 0.99 | 29.1 21.5 6.3 | 7480 |
| 720 | 0.00, 1.16 | 1.32, 1.07 | 1.29, 1.09 | 17.3 4.7 4.8 | 4964 |
| 735 | 0.60, 1.42 | 2.44, 1.40 | 2.27, 1.62 | 10.2 8.1 8.7 | 5008 |
| 750 | 0.60, 1.32 | 2.85, 1.68 | 2.23, 1.48 | 9.5 10.2 8.0 | 5044 |
| 765 | 0.42, 0.97 | 3.57, 1.58 | 2.75, 1.25 | 9.0 11.8 8.4 | 4295 |
| 780 | 1.28, 0.69 | 5.77, 3.02 | 4.28, 1.78 | 2.4 20.5 14.3 | 4332 |
| 795 | 1.62, 1.28 | 2.83, 8.83 | 2.94, 4.36 | 6.1 35.2 21.4 | 11132 |
| 810 | 1.38, 1.08 | -2.18, 4.71 | 2.81, 1.99 | 4.7 43.3 11.3 | 9881 |
| 825 | 2.20, 1.14 | -0.32, 1.75 | 4.85, 2.73 | 6.4 23.9 18.0 | 6899 |
| 840 | 1.70, 2.15 | 0.96, 1.49 | 3.61, 4.67 | 11.3 8.5 22.5 | 8550 |
| 855 | 0.75, 1.22 | 2.06, 1.59 | 4.30, 4.12 | 7.6 8.2 21.1 | 7222 |
| 870 | 1.45, 0.60 | 2.37, 4.00 | 4.43, 10.23 | 2.2 20.3 37.0 | 11466 |
| 885 | 2.00, 0.66 | -0.44, 2.24 | -3.59, 6.07 | 4.0 26.2 50.7 | 13738 |
| 900 | 1.97, 0.71 | 0.78, 1.01 | -2.56, 2.77 | 4.1 5.8 50.8 | 9536 |
| 915 | 2.47, 0.54 | 1.85, 1.18 | -0.86, 1.56 | 5.5 5.8 34.5 | 6657 |
| 930 | 3.07, 0.77 | 1.88, 2.26 | -0.32, 1.88 | 8.2 11.9 24.0 | 7800 |
| 945 | 3.46, 1.77 | 1.37, 2.25 | -0.18, 1.05 | 12.1 12.4 21.7 | 8104 |
| 960 | 3.41, 2.51 | 0.93, 2.09 | 0.54, 1.02 | 14.5 12.9 7.8 | 8127 |
| 975 | 0.96, 4.28 | 0.00, 1.52 | 0.28, 1.36 | 24.4 18.2 13.4 | 11953 |
| 990 | -0.15, 1.47 | 0.48, 0.55 | 0.29, 0.57 | 20.6 5.3 9.2 | 6942 |
| 1005 | 0.65, 0.57 | 0.96, 0.29 | 0.74, 0.29 | 3.4 0.5 1.2 | 2687 |
| 1020 | 1.16, 0.30 | 1.29, 0.19 | 1.07, 0.19 | 0.6 0.6 0.2 | 1350 |
| 1035 | 1.49, 0.19 | 1.53, 0.14 | 1.32, 0.14 | 1.1 1.2 0.6 | 861 |
| 1050 | 1.73, 0.14 | 1.72, 0.11 | 1.52, 0.12 | 1.9 1.9 1.1 | 621 |
| 1065 | 1.92, 0.11 | 1.88, 0.09 | 1.69, 0.10 | 2.6 2.5 1.7 | 481 |
| 1080 | 2.07, 0.08 | 2.01, 0.08 | 1.83, 0.08 | 3.2 3.0 2.3 | 391 |
| 1095 | 2.19, 0.07 | 2.13, 0.06 | 1.96, 0.07 | 3.8 3.5 2.8 | 327 |
| 1110 | 2.30, 0.06 | 2.23, 0.06 | 2.07, 0.06 | 4.2 3.9 3.3 | 281 |
| 1125 | 2.39, 0.05 | 2.32, 0.05 | 2.17, 0.06 | 4.6 4.3 3.7 | 246 |
| 1140 | 2.48, 0.05 | 2.40, 0.04 | 2.26, 0.05 | 5.0 4.7 4.1 | 218 |
| 1155 | 2.55, 0.04 | 2.48, 0.04 | 2.35, 0.05 | 5.3 5.0 4.4 | 195 |

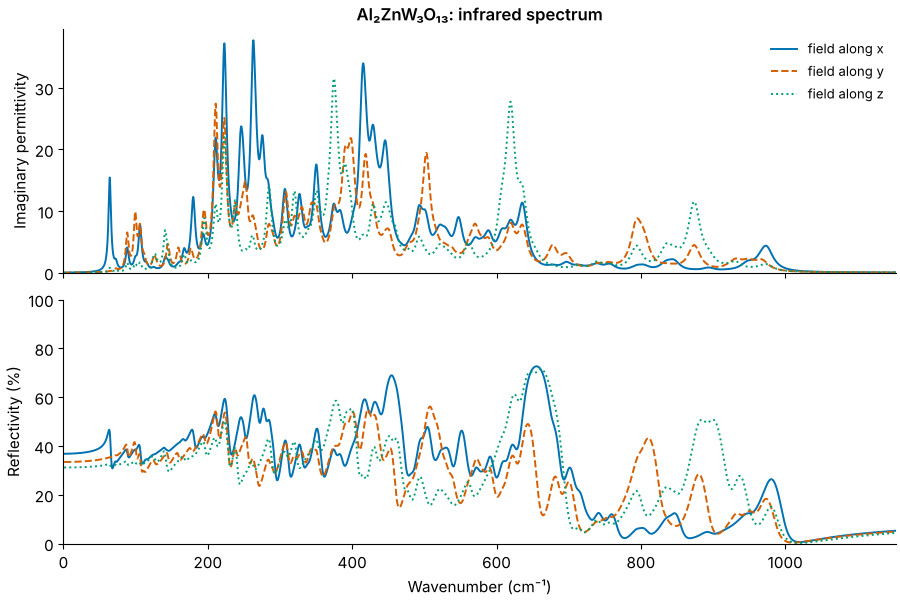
The imaginary permittivity (top) and the reflectivity at normal incidence (bottom) of polymorph F2 of Al2ZnW3O13, for light polarised along each Cartesian axis. Each line has an assumed width of 3 cm⁻¹ plus 2% of its frequency.

Without damping, the widest bands of negative permittivity are 636–676 cm⁻¹ along x; 804–827 cm⁻¹ along y; 654–677 cm⁻¹ along z.

## Error bars

The whole strength is 19728 ± 210 km/mol per formula unit. Worked out again, it changes by 209.5 with the Born charges raised by the program's estimate of their error. With the field's response in HSE06 instead it is 19969 km/mol per formula unit, which the error bar leaves out.

The error bars are numerical, and rounded up. They leave out the functional's own error, which is usually the larger, and all effects of temperature.

## Limits

Widths are assumed. Overtones, combinations, free carriers and the shifts that a powder's grains cause are left out.
